# Polymorphs under pressure: Ba2Ge3Br16, polymorph S1

DFT here is VASP in r²SCAN+rVV10.

The nominal charges in Ba2Ge3Br16 are Ba +2, Ge +4 and Br -1.

## The polymorphs of Ba2Ge3Br16 under pressure

Pressure favours the denser polymorph, since its free energy rises at a rate equal to its volume. All are counted from S1, which has the lowest free energy at 300 K among those calculated in DFT, though it need not have the lowest static energy. To first order, one that lies ΔF above it and differs in volume by ΔV overtakes it at P = −ΔF/ΔV, where one GPa times one Å³ is 6.2415 meV. The static energy ΔE gives a second estimate, without vibrations or the orderings' entropy.

No new runs are needed for this. A static energy is that of the polymorph's lowest state, as it was relaxed for the ranking in r²SCAN+rVV10, with no spin–orbit coupling, and a volume is the mean over its states by their shares at 300 K. The free energies are those of the polymorphs' ranking, which adds the learned potential's harmonic vibrations and the orderings' entropy to DFT's energies. A relaxation settles a volume only roughly, so a ΔV within a chosen 0.5%, here 0.178 Å³/atom, is taken to leave the crossing unresolved.

| polymorph | volume (Å³/atom) | ΔV (Å³/atom) | ΔF at 300 K (meV/atom) | static ΔE (meV/atom) | crossing at 300 K (GPa) | static crossing (GPa) |
| --- | --- | --- | --- | --- | --- | --- |
| S1 | 35.648 | 0.000 | 0.00 | 0.00 | — | — |
| S2 | 36.925 | +1.277 | +2.42 | +3.72 | none | none |
| S4 | 37.038 | +1.390 | +4.41 | +6.24 | none | none |
| S7 | 35.888 | +0.240 | +4.60 | +5.18 | none | none |
| S5 | 37.139 | +1.491 | +4.92 | +7.01 | none | none |
| S56 | 38.115 | +2.467 | +5.19 | +9.67 | none | none |
| S32 | 38.293 | +2.645 | +5.35 | +9.44 | none | none |
| S6 | 36.968 | +1.320 | +5.57 | +7.08 | none | none |
| S81 | 37.936 | +2.288 | +6.46 | +10.95 | none | none |
| S3 | 36.233 | +0.585 | +6.51 | +5.42 | none | none |
| S8 | 37.083 | +1.435 | +6.70 | +7.27 | none | none |
| S167 | 38.118 | +2.470 | +7.90 | +13.06 | none | none |
| S188 | 37.798 | +2.150 | +13.45 | +15.23 | none | none |
| S251 | 34.297 | -1.351 | +15.78 | +11.49 | 1.87 | 1.36 |

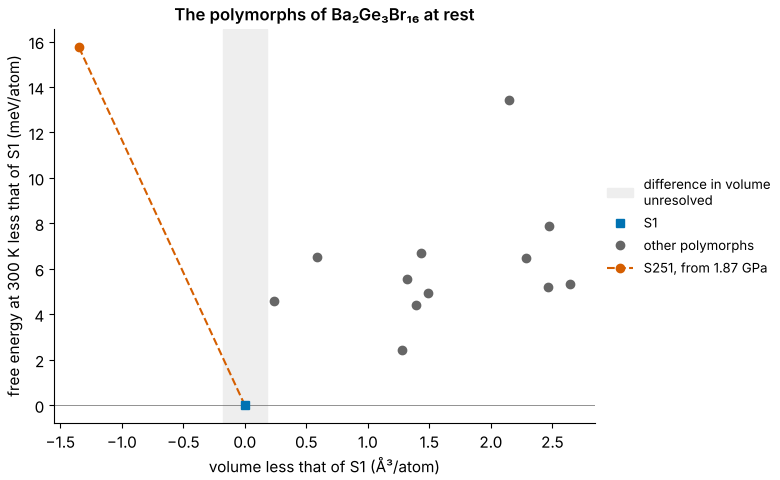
Each polymorph's free energy at 300 K against its static volume, both counted from those of S1. Pressure favours the points to the left. A dashed line leads to each polymorph that takes over, and its steepness is proportional to the pressure at which it does.

First order neglects that two polymorphs may compress differently, so it holds only at a pressure that is small beside the bulk modulus. That of S1 is 10.3 GPa, and the order is followed to a fifth of it, 2.1 GPa. At 300 K, S251 takes over from S1 at 15.78/(1.351 × 6.2415) = 1.87 GPa. Moving their difference in volume by 0.178 either way makes that 1.65 to above 2.1 GPa, and each meV per atom of error in their free energies moves it by 0.12 GPa.

A takeover at over about a twelfth of the bulk modulus can be far off in first order, or not happen at all. The less dense polymorph is often the softer, so the difference in volume shrinks under pressure, which no range here covers.

### How far to trust it

The thermal terms are the learned potential's and harmonic, which is poor for a polymorph with soft modes, and nothing here measures their error. The volumes are static ones at rest, so thermal expansion is left out. Only polymorphs that were calculated in DFT are compared, so a denser one that is high at rest would be missed, and so would decomposition into other compounds.
